# Field gradients at the nuclei: CoRe6Au, polymorph F1

CoRe6Au is treated as an alloy, with no charges.

A nucleus with a spin above 1/2 isn't spherical, so its energy depends on its direction in the gradient of the electric field at its site. That gradient is a traceless tensor, zero at a cubic site, and comes mostly from the atom's own p and d electrons close to the nucleus. It is therefore a sensitive mark of how a site is bonded. Its principal values are ordered so that |Vxx| ≤ |Vyy| ≤ |Vzz|, and it is described by Vzz and the asymmetry η = |Vxx − Vyy|/|Vzz|. The sign of Vzz means little where η is near 1.

VASP finds the tensor from the all-electron density that the PAW method rebuilds inside each atom. The structures are held as they were relaxed in r²SCAN+rVV10, and the dispersion term, which hardly touches the density, is left out here. Each run is made in r²SCAN and again in LAK, a meta-GGA of another design, and the difference is the error bar. Each functional has its own zero of total energy, so the two energies can't be compared. The bar shows how far a value hangs on the functional, and leaves out the error of the structure, vibrations and spin–orbit coupling. Like atoms' values are averaged. A gradient under 0.005×10²¹ V/m² is within the numerical noise, and gets no η or coupling. 

The coupling C_Q = eQVzz/h sets the levels of H = h C_Q [3Iz² − I(I + 1) + η(Ix² − Iy²)]/(4I(2I − 1)), whose transitions in no magnetic field are the lines of quadrupole resonance. Nuclear constants, which are inputs: ⁵⁹Co, spin 7/2, Q = 420 mb; ¹⁸⁷Re, spin 5/2, Q = 1940 mb; ¹⁹⁷Au, spin 3/2, Q = 547 mb.

Ordering of polymorph F1: F1-1, Pmmn, 16 atoms, standing for orderings with 29% of the polymorph's weight at 300 K. Taken as metals: CoRe6Au, CoRe3, Re, Au.

For reference, CoRe3, Re and Au are relaxed in the same way and put through the same calculation. They made up the lowest mixture of competing phases at 0 K in the learned potential of the structure search. DFT may favour another mixture, so a sample that split could hold other phases, with other spectra.

## CoRe6Au, polymorph F1, ordering F1-1

Within 0.02 Å its space group is Pmmn, and its cell of 16 atoms has these vectors in Å, which fix x, y and z: a₁ = (4.3713, 0.0000, 0.0000); a₂ = (0.0000, 5.4607, 0.0000); a₃ = (0.0000, 0.0000, 9.5048). Each atom's number in VASP's tables for this cell (a supercell has its own), its site and its fractional coordinates are:

```
  1 Co1   0.00000 0.00000 0.08249
  2 Co1   0.50000 0.50000 0.91751
  3 Re1   0.00000 0.00000 0.59602
  4 Re2   0.50000 0.75518 0.67854
  5 Re2   0.50000 0.24482 0.67854
  6 Re2   0.00000 0.25518 0.32146
  7 Re2   0.00000 0.74482 0.32146
  8 Re1   0.50000 0.50000 0.40398
  9 Re3   0.00000 0.50000 0.08191
 10 Re4   0.50000 0.25514 0.16026
 11 Re4   0.50000 0.74486 0.16026
 12 Re4   0.00000 0.75514 0.83974
 13 Re4   0.00000 0.24486 0.83974
 14 Re3   0.50000 0.00000 0.91809
 15 Au1   0.00000 0.50000 0.58103
 16 Au1   0.50000 0.00000 0.41897
```

| Site | Atoms in the cell | Neighbours (within 1.2 times either atom's nearest, as they are or scaled by covalent radii, with no atom but hydrogen between; a cation among anions lists only those) |
| --- | --- | --- |
| Co1 | 2 | 12 Re at 2.66–2.73 Å |
| Re1 | 2 | 8 Re at 2.67–2.96 Å; 4 Au at 2.73–2.76 Å |
| Re2 | 4 | 8 Re at 2.64–2.96 Å; 1 Co at 2.66 Å; 3 Au at 2.75–2.81 Å |
| Re3 | 2 | 8 Re at 2.64–2.69 Å; 4 Co at 2.69–2.73 Å |
| Re4 | 4 | 3 Co at 2.67–2.70 Å; 8 Re at 2.67–2.79 Å; 1 Au at 2.83 Å |
| Au1 | 2 | 12 Re at 2.73–2.83 Å |

The main run is in r²SCAN, on a 10×8×5 mesh of k-points. Its settings, its last cycles and its gradients are:

```
ENCUT = 600
LASPH = True
EDIFF = 3.2e-06
ISMEAR = 0
SIGMA = 0.1
METAGGA = R2SCAN
LEFG = True

       N       E                     dE             d eps       ncg     rms          rms(c)
DAV:  29    -0.776646538759E+03    0.28771E-04   -0.63449E-05 20872   0.145E-01    0.586E-02
DAV:  30    -0.776646537955E+03    0.80422E-06   -0.75252E-05 26112   0.101E-01    0.659E-02
DAV:  31    -0.776646540565E+03   -0.26098E-05   -0.27031E-05 20256   0.584E-02
   1 F= -.77664654E+03 E0= -.77663391E+03  d E =-.252520E-01

Electric field gradients (V/A^2)
---------------------------------------------------------------------
 ion       V_xx      V_yy      V_zz      V_xy      V_xz      V_yz
---------------------------------------------------------------------
   1      -0.557    11.167   -10.610    -0.000     0.000     0.000
   2      -0.557    11.167   -10.610     0.000    -0.000     0.000
   3    -141.005    95.885    45.120     0.000    -0.000     0.000
   4    -103.209    -7.642   110.851     0.000     0.000   -13.297
   5    -103.209    -7.642   110.851     0.000    -0.000    13.297
   6    -103.209    -7.642   110.851     0.000    -0.000    13.297
   7    -103.209    -7.642   110.851     0.000     0.000   -13.297
   8    -141.005    95.885    45.120     0.000     0.000     0.000
   9     -49.227   126.106   -76.879    -0.000    -0.000    -0.000
  10    -100.433    25.844    74.589    -0.000    -0.000  -116.035
  11    -100.433    25.844    74.589     0.000    -0.000   116.035
  12    -100.433    25.844    74.589    -0.000    -0.000   116.035
  13    -100.433    25.844    74.589    -0.000    -0.000  -116.035
  14     -49.227   126.106   -76.879     0.000    -0.000    -0.000
  15     -70.482    -4.086    74.569    -0.000    -0.000     0.000
  16     -70.482    -4.086    74.569     0.000     0.000     0.000
```

For an error bar it is repeated in LAK, on a 10×8×5 mesh of k-points. Its settings, its last cycles and its gradients are:

```
ENCUT = 600
LASPH = True
EDIFF = 3.2e-06
ISMEAR = 0
SIGMA = 0.1
METAGGA = LAK
LEFG = True

       N       E                     dE             d eps       ncg     rms          rms(c)
DAV:  27     0.676127782971E+03   -0.55042E-05   -0.55727E-05 21672   0.389E-02    0.531E-02
DAV:  28     0.676127779032E+03   -0.39396E-05   -0.38003E-05 20696   0.354E-02    0.234E-02
DAV:  29     0.676127776714E+03   -0.23181E-05   -0.25368E-05 19544   0.297E-02
   1 F= 0.67612778E+03 E0= 0.67613910E+03  d E =-.226540E-01

Electric field gradients (V/A^2)
---------------------------------------------------------------------
 ion       V_xx      V_yy      V_zz      V_xy      V_xz      V_yz
---------------------------------------------------------------------
   1       6.813     8.002   -14.816    -0.000    -0.000     0.000
   2       6.813     8.002   -14.816     0.000    -0.000     0.000
   3    -144.402    96.619    47.783    -0.000    -0.000     0.000
   4    -103.333   -11.235   114.568     0.000     0.000   -10.132
   5    -103.333   -11.235   114.568     0.000    -0.000    10.132
   6    -103.333   -11.235   114.568    -0.000     0.000    10.132
   7    -103.333   -11.235   114.568    -0.000    -0.000   -10.132
   8    -144.402    96.619    47.783     0.000     0.000     0.000
   9     -38.873   121.617   -82.743     0.000    -0.000    -0.000
  10     -97.759    28.522    69.237     0.000     0.000  -121.925
  11     -97.759    28.522    69.237     0.000    -0.000   121.925
  12     -97.759    28.522    69.237    -0.000    -0.000   121.925
  13     -97.759    28.522    69.237     0.000     0.000  -121.925
  14     -38.873   121.617   -82.743     0.000    -0.000    -0.000
  15     -73.577    -8.090    81.667    -0.000    -0.000    -0.000
  16     -73.577    -8.090    81.667    -0.000     0.000     0.000
```

At Re4, atom 10 of the table, the tensor's principal values are -68.35, -100.43 and 168.78 V/Å². As 1 V/Å² is 10²⁰ V/m², Vzz = 16.878×10²¹ V/m², and η = |-6.835 − (-10.043)|/16.878 = 0.19. Its coupling is C_Q = eQVzz/h = 0.02418 × (1940) × (16.878) = 791.747 MHz.

| Site | Atoms | Vzz (10²¹ V/m²) | η |
| --- | --- | --- | --- |
| Co1 | 2 | +1.117 ± 0.365 | 0.90 ± 0.82 |
| Re1 | 2 | -14.101 ± 0.340 | 0.36 ± 0.02 |
| Re2 | 4 | +11.232 ± 0.305 | 0.84 ± 0.05 |
| Re3 | 2 | +12.611 ± 0.449 | 0.22 ± 0.14 |
| Re4 | 4 | +16.878 ± 0.371 | 0.19 ± 0.06 |
| Au1 | 2 | +7.457 ± 0.710 | 0.89 ± 0.09 |

| Site | Nucleus | C_Q (MHz) | Lines with no applied or hyperfine field (MHz) |
| --- | --- | --- | --- |
| Co1 | ⁵⁹Co | +11.34 ± 3.71 | 2.01, 1.50, 2.22 |
| Re1 | ¹⁸⁷Re | -661.4 ± 15.9 | 112.3, 193.7 |
| Re2 | ¹⁸⁷Re | +526.9 ± 14.3 | 124.9, 143.1 |
| Re3 | ¹⁸⁷Re | +591.6 ± 21.1 | 93.3, 175.8 |
| Re4 | ¹⁸⁷Re | +791.7 ± 17.4 | 123.4, 235.8 |
| Au1 | ¹⁹⁷Au | +98.6 ± 9.4 | 55.4 |

## CoRe3, a competing phase

Within 0.02 Å its space group is P63/mmc, and its cell of 8 atoms has these vectors in Å, which fix x, y and z: a₁ = (0.0000, 0.0000, 4.3020); a₂ = (5.3679, 0.0000, 0.0000); a₃ = (-2.6840, 4.6487, 0.0000). Each atom's number in VASP's tables for this cell (a supercell has its own), its site and its fractional coordinates are:

```
  1 Co1   0.75000 0.33333 0.66667
  2 Co1   0.25000 0.66667 0.33333
  3 Re1   0.25000 0.16658 0.33316
  4 Re1   0.25000 0.66684 0.83342
  5 Re1   0.25000 0.16658 0.83342
  6 Re1   0.75000 0.83342 0.66684
  7 Re1   0.75000 0.33316 0.16658
  8 Re1   0.75000 0.83342 0.16658
```

| Site | Atoms in the cell | Neighbours (within 1.2 times either atom's nearest, as they are or scaled by covalent radii, with no atom but hydrogen between; a cation among anions lists only those) |
| --- | --- | --- |
| Co1 | 2 | 12 Re at 2.65–2.68 Å |
| Re1 | 6 | 8 Re at 2.65–2.69 Å; 4 Co at 2.65–2.68 Å |

The main run is in r²SCAN, on a 10×9×9 mesh of k-points. Its settings, its last cycles and its gradients are:

```
ENCUT = 600
LASPH = True
EDIFF = 1.6e-06
ISMEAR = 0
SIGMA = 0.1
METAGGA = R2SCAN
LEFG = True

       N       E                     dE             d eps       ncg     rms          rms(c)
DAV:  23    -0.353436171012E+03   -0.24694E-04   -0.24105E-04  7268   0.421E-02    0.134E-02
DAV:  24    -0.353436177088E+03   -0.60762E-05   -0.62341E-05  8000   0.656E-02    0.260E-02
DAV:  25    -0.353436177623E+03   -0.53528E-06   -0.49730E-06  6712   0.239E-02
   1 F= -.35343618E+03 E0= -.35341343E+03  d E =-.454975E-01

Electric field gradients (V/A^2)
---------------------------------------------------------------------
 ion       V_xx      V_yy      V_zz      V_xy      V_xz      V_yz
---------------------------------------------------------------------
   1       0.282     0.299    -0.581     0.005     0.000    -0.000
   2       0.282     0.299    -0.581     0.005    -0.000     0.000
   3     116.647    -1.550  -115.097    -0.001    -0.000     0.000
   4      27.980    87.112  -115.091   -51.186    -0.000    -0.000
   5      27.979    87.113  -115.092    51.186    -0.000     0.000
   6     116.647    -1.550  -115.097    -0.001     0.000    -0.000
   7      27.980    87.112  -115.091   -51.186     0.000     0.000
   8      27.979    87.113  -115.092    51.186     0.000    -0.000
```

For an error bar it is repeated in LAK, on a 10×9×9 mesh of k-points. Its settings, its last cycles and its gradients are:

```
ENCUT = 600
LASPH = True
EDIFF = 1.6e-06
ISMEAR = 0
SIGMA = 0.1
METAGGA = LAK
LEFG = True

       N       E                     dE             d eps       ncg     rms          rms(c)
DAV:  45     0.285794058694E+03    0.65450E-04   -0.24349E-06  6672   0.549E-02    0.139E-01
DAV:  46     0.285794091201E+03    0.32507E-04   -0.15764E-06  6376   0.419E-02    0.111E-01
DAV:  47     0.285794090587E+03   -0.61442E-06   -0.14537E-06  6432   0.472E-02
   1 F= 0.28579409E+03 E0= 0.28581602E+03  d E =-.438653E-01

Electric field gradients (V/A^2)
---------------------------------------------------------------------
 ion       V_xx      V_yy      V_zz      V_xy      V_xz      V_yz
---------------------------------------------------------------------
   1      -2.903    -2.901     5.804     0.005     0.000    -0.000
   2      -2.903    -2.901     5.804     0.005    -0.000     0.000
   3     113.390     4.685  -118.075    -0.001    -0.000     0.000
   4      31.857    86.214  -118.071   -47.070    -0.000    -0.000
   5      31.857    86.214  -118.071    47.068    -0.000     0.000
   6     113.390     4.685  -118.075    -0.001     0.000    -0.000
   7      31.857    86.214  -118.071   -47.070     0.000     0.000
   8      31.857    86.214  -118.071    47.068     0.000    -0.000
```

At Re1, atom 3 of the table, the tensor's principal values are -1.56, -115.09 and 116.65 V/Å². As 1 V/Å² is 10²⁰ V/m², Vzz = 11.665×10²¹ V/m², and η = |-0.156 − (-11.509)|/11.665 = 0.97. Its coupling is C_Q = eQVzz/h = 0.02418 × (1940) × (11.665) = 547.213 MHz.

| Site | Atoms | Vzz (10²¹ V/m²) | η |
| --- | --- | --- | --- |
| Co1 | 2 | -0.058 ± 0.639 | 0.03 ± 0.03 |
| Re1 | 6 | +11.665 ± 0.142 | 0.97 ± 0.05 |

| Site | Nucleus | C_Q (MHz) | Lines with no applied or hyperfine field (MHz) |
| --- | --- | --- | --- |
| Co1 | ⁵⁹Co | -0.590 ± 6.484 | 0.042, 0.084, 0.126 |
| Re1 | ¹⁸⁷Re | +547.2 ± 6.7 | 142.2, 145.4 |

## Re, a competing phase

Within 0.02 Å its space group is P63/mmc, and its cell of 2 atoms has these vectors in Å, which fix x, y and z: a₁ = (2.7554, 0.0000, 0.0000); a₂ = (-1.3777, 2.3863, 0.0000); a₃ = (0.0000, 0.0000, 4.4431). Each atom's number in VASP's tables for this cell (a supercell has its own), its site and its fractional coordinates are:

```
  1 Re1   0.33333 0.66667 0.25000
  2 Re1   0.66667 0.33333 0.75000
```

| Site | Atoms in the cell | Neighbours (within 1.2 times either atom's nearest, as they are or scaled by covalent radii, with no atom but hydrogen between; a cation among anions lists only those) |
| --- | --- | --- |
| Re1 | 2 | 12 Re at 2.73–2.76 Å |

The main run is in r²SCAN, on a 17×17×9 mesh of k-points. Its settings, its last cycles and its gradients are:

```
ENCUT = 600
LASPH = True
EDIFF = 4e-07
ISMEAR = 0
SIGMA = 0.1
METAGGA = R2SCAN
LEFG = True

       N       E                     dE             d eps       ncg     rms          rms(c)
DAV:   9    -0.108212044954E+03    0.29261E-05   -0.15149E-07  4074   0.515E-03    0.255E-02
DAV:  10    -0.108212043989E+03    0.96452E-06   -0.28076E-08  4020   0.200E-03    0.111E-03
DAV:  11    -0.108212043882E+03    0.10715E-06   -0.15905E-09  3918   0.406E-04
   1 F= -.10821204E+03 E0= -.10820862E+03  d E =-.685114E-02

Electric field gradients (V/A^2)
---------------------------------------------------------------------
 ion       V_xx      V_yy      V_zz      V_xy      V_xz      V_yz
---------------------------------------------------------------------
   1      39.240    39.237   -78.477    -0.002    -0.000    -0.000
   2      39.239    39.237   -78.476    -0.002     0.000     0.000
```

For an error bar it is repeated in LAK, on a 17×17×9 mesh of k-points. Its settings, its last cycles and its gradients are:

```
ENCUT = 600
LASPH = True
EDIFF = 4e-07
ISMEAR = 0
SIGMA = 0.1
METAGGA = LAK
LEFG = True

       N       E                     dE             d eps       ncg     rms          rms(c)
DAV:  13     0.919286498148E+02    0.14892E-04   -0.17841E-05  7938   0.543E-02    0.115E-02
DAV:  14     0.919286428538E+02   -0.69610E-05   -0.68008E-07  7824   0.104E-02    0.140E-01
DAV:  15     0.919286431880E+02    0.33427E-06   -0.24686E-07  4128   0.652E-03
   1 F= 0.91928643E+02 E0= 0.91931803E+02  d E =-.631977E-02

Electric field gradients (V/A^2)
---------------------------------------------------------------------
 ion       V_xx      V_yy      V_zz      V_xy      V_xz      V_yz
---------------------------------------------------------------------
   1      43.796    43.796   -87.593    -0.000    -0.000    -0.000
   2      43.796    43.796   -87.592    -0.000     0.000     0.000
```

At Re1, atom 1 of the table, the tensor's principal values are 39.24, 39.24 and -78.48 V/Å². As 1 V/Å² is 10²⁰ V/m², Vzz = -7.848×10²¹ V/m², and η = |3.924 − (3.924)|/7.848 = 0.00. Its coupling is C_Q = eQVzz/h = 0.02418 × (1940) × (-7.848) = -368.125 MHz.

| Site | Atoms | Vzz (10²¹ V/m²) | η |
| --- | --- | --- | --- |
| Re1 | 2 | -7.848 ± 0.912 | 0.00 ± <0.01 |

| Site | Nucleus | C_Q (MHz) | Lines with no applied or hyperfine field (MHz) |
| --- | --- | --- | --- |
| Re1 | ¹⁸⁷Re | -368.1 ± 42.8 | 55.2, 110.4 |

## Au, a competing phase

Within 0.02 Å its space group is Fm-3m, and its cell of 1 atom has these vectors in Å, which fix x, y and z: a₁ = (0.0000, 2.0506, 2.0506); a₂ = (2.0506, 0.0000, 2.0506); a₃ = (2.0506, 2.0506, 0.0000). Each atom's number in VASP's tables for this cell (a supercell has its own), its site and its fractional coordinates are:

```
  1 Au1   0.00000 0.00000 0.00000
```

| Site | Atoms in the cell | Neighbours (within 1.2 times either atom's nearest, as they are or scaled by covalent radii, with no atom but hydrogen between; a cation among anions lists only those) |
| --- | --- | --- |
| Au1 | 1 | 12 Au at 2.90 Å |

The main run is in r²SCAN, on a 17×17×17 mesh of k-points. Its settings, its last cycles and its gradients are:

```
ENCUT = 600
LASPH = True
EDIFF = 2e-07
ISMEAR = 0
SIGMA = 0.1
METAGGA = R2SCAN
LEFG = True

       N       E                     dE             d eps       ncg     rms          rms(c)
DAV:   5    -0.498900668568E+02   -0.10485E-04   -0.16828E-05  8160   0.628E-02    0.201E-02
DAV:   6    -0.498900697644E+02   -0.29076E-05   -0.84055E-07  9422   0.202E-02    0.143E-03
DAV:   7    -0.498900698495E+02   -0.85105E-07   -0.95792E-09  4108   0.218E-03
   1 F= -.49890070E+02 E0= -.49889058E+02  d E =-.202353E-02

Electric field gradients (V/A^2)
---------------------------------------------------------------------
 ion       V_xx      V_yy      V_zz      V_xy      V_xz      V_yz
---------------------------------------------------------------------
   1      -0.000    -0.000     0.000     0.002     0.002     0.002
```

For an error bar it is repeated in LAK, on a 17×17×17 mesh of k-points. Its settings, its last cycles and its gradients are:

```
ENCUT = 600
LASPH = True
EDIFF = 2e-07
ISMEAR = 0
SIGMA = 0.1
METAGGA = LAK
LEFG = True

       N       E                     dE             d eps       ncg     rms          rms(c)
DAV:   5     0.565335023116E+02   -0.26846E-04   -0.36567E-05  9038   0.116E-01    0.333E-02
DAV:   6     0.565334862678E+02   -0.16044E-04   -0.32690E-05  8964   0.837E-02    0.410E-03
DAV:   7     0.565334862081E+02   -0.59652E-07   -0.27576E-07  7420   0.179E-02
   1 F= 0.56533486E+02 E0= 0.56534402E+02  d E =-.183119E-02

Electric field gradients (V/A^2)
---------------------------------------------------------------------
 ion       V_xx      V_yy      V_zz      V_xy      V_xz      V_yz
---------------------------------------------------------------------
   1      -0.000    -0.000     0.000     0.002     0.002     0.002
```

Every gradient is under 0.005×10²¹ V/m², which is the numerical noise.

| Site | Atoms | Vzz (10²¹ V/m²) | η |
| --- | --- | --- | --- |
| Au1 | 1 | +0.000 ± <0.001 | none |

## Pictures

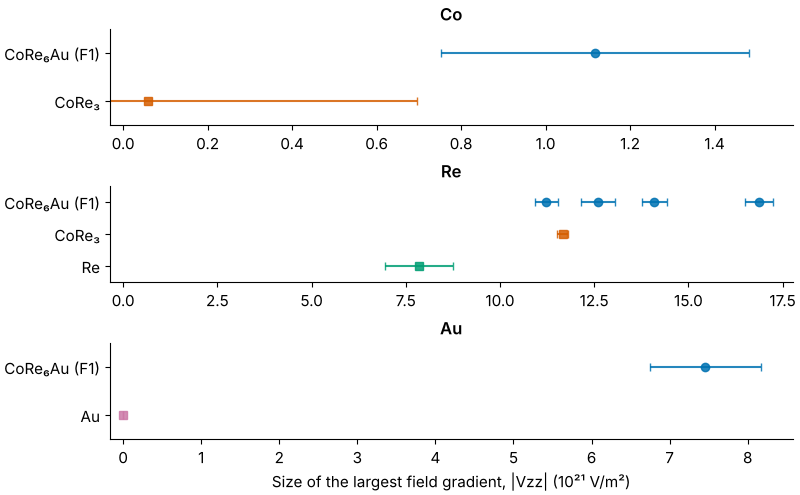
The size of the largest principal field gradient, |Vzz|, at each site of CoRe6Au (F1), as circles, and of its competing phases, as squares, in VASP's r²SCAN. A bar is the change to LAK. Each element has its own scale.

## Wall times

Each is the whole time from the start to the converged result. Like runs can differ several times over from one machine to another.

```
VASP, r²SCAN, field gradients, CoRe6Au (F1-1), 16 atoms, 600 eV, 10×8×5 k-points: 30.3 min on 16 virtual CPU cores (AMD EPYC)
VASP, LAK, field gradients, CoRe6Au (F1-1), 16 atoms, 600 eV, 10×8×5 k-points: 40.2 min on 16 virtual CPU cores (Intel(R) Xeon(R) Processor)
VASP, r²SCAN, field gradients, CoRe3, 8 atoms, 600 eV, 10×9×9 k-points: 5.0 min on 16 virtual CPU cores (AMD EPYC)
VASP, LAK, field gradients, CoRe3, 8 atoms, 600 eV, 10×9×9 k-points: 8.6 min on 16 virtual CPU cores (AMD EPYC)
VASP, r²SCAN, field gradients, Re, 2 atoms, 600 eV, 17×17×9 k-points: 0.43 min on 16 virtual CPU cores (AMD EPYC)
VASP, LAK, field gradients, Re, 2 atoms, 600 eV, 17×17×9 k-points: 0.72 min on 16 virtual CPU cores (AMD EPYC)
VASP, r²SCAN, field gradients, Au, 1 atoms, 600 eV, 17×17×17 k-points: 0.30 min on 16 virtual CPU cores (AMD EPYC)
VASP, LAK, field gradients, Au, 1 atoms, 600 eV, 17×17×17 k-points: 0.22 min on 16 virtual CPU cores (AMD EPYC)
```

Further known sources of error: the PAW files or their frozen cores.
